# The statistical mechanics of Na13Li5Cu4Ag2Cl24

The nominal charges in Na13Li5Cu4Ag2Cl24 are Na +1, Li +1, Cu +1, Ag +1 and Cl -1. This works out the orderings within each of its polymorphs, which polymorph is lowest at each temperature, and whether it would split into other compounds. These energies come from a learned interatomic potential, not from DFT, and are for static structures at zero pressure. Heights are in meV per atom above the lowest state that the search found. A structure is given by its space group, its conventional cell in Å and degrees, and one atom of each site, with its Wyckoff position and fractional coordinates. Wave vectors and meshes refer to the primitive cell that was calculated, which isn't always the one printed. An atom's neighbours are those within 1.2 times the distance of its nearest, with each distance scaled by the two atoms' covalent radii, and any within the sum of those radii.

## Exchanges

The energy in eV to exchange two atoms and relax, from the cheapest to the dearest exchange tried:
In S1, in a cell of 48 atoms: Li with Na, 0.00 to 0.12; Li with Cu, 0.20 to 0.37; Li with Ag, 0.05 to 0.12; Na with Cu, 0.30 to 0.58; Na with Ag, 0.05 to 0.08; Cu with Ag, 0.17 to 0.32.
In S52, in a cell of 48 atoms: Li with Na, 0.00 to 0.16; Li with Cu, 0.04 to 0.32; Li with Ag, 0.05 to 0.12; Na with Cu, 0.12 to 0.49; Na with Ag, 0.01 to 0.06; Cu with Ag, 0.18 to 0.31.
In S453, in a cell of 48 atoms: Li with Na, 0.05 to 0.11; Li with Cu, 0.11 to 0.27; Li with Ag, -0.01 to 0.17; Na with Cu, 0.22 to 0.40; Na with Ag, 0.04 to 0.12; Cu with Ag, 0.00 to 0.24.

## Framework F1

Framework F1 was taken from state S1. In its cell of 48 atoms, Li, Na, Cu and Ag share sites, which gives 17298277920 arrangements. With the shared sites taken as alike it has space group P1, and 1 symmetry operations map the cell on itself. 4708 distinct ones were relaxed. A lattice cluster expansion proposed most of them, by importance sampling, but every energy is the potential's own. In 4152 the atoms left the framework as they relaxed. Most random orderings don't keep this framework.

At 300 K, kT = 0.02585 eV. For F1, the 10 largest terms g exp(−ΔE/kT), with ΔE in eV for the cell of 48 atoms above its lowest ordering, and g the number of arrangements that an ordering stands for:
4863 × exp(−0.0665/0.02585) = 370.9
2.662e+05 × exp(−0.1795/0.02585) = 257.1
8900 × exp(−0.1110/0.02585) = 121.6
3.191e+04 × exp(−0.1620/0.02585) = 60.48
3596 × exp(−0.1098/0.02585) = 51.38
440.5 × exp(−0.0713/0.02585) = 27.96
6248 × exp(−0.1468/0.02585) = 21.33
2575 × exp(−0.1345/0.02585) = 14.17
2.131e+04 × exp(−0.1921/0.02585) = 12.63
3179 × exp(−0.1455/0.02585) = 11.43
The other 4698 orderings add 213.9.
Z = 1163, so F = −kT ln Z = -0.1825 eV for the cell, or -3.80 meV/atom. The mean ΔE is 0.1231 eV, so S = ln Z + ⟨ΔE⟩/kT = 7.059 + 4.762 = 11.820 k for the cell, against ln 17298277920 = 23.574 k for a random arrangement.

At 900 K, kT = 0.07756 eV. For F1, the 10 largest terms g exp(−ΔE/kT), with ΔE in eV for the cell of 48 atoms above its lowest ordering, and g the number of arrangements that an ordering stands for:
2.662e+05 × exp(−0.1795/0.07756) = 2.631e+04
1.905e+05 × exp(−0.2678/0.07756) = 6030
3.191e+04 × exp(−0.1620/0.07756) = 3949
1.603e+06 × exp(−0.4984/0.07756) = 2595
9.966e+05 × exp(−0.4745/0.07756) = 2196
8900 × exp(−0.1110/0.07756) = 2128
3.482e+04 × exp(−0.2186/0.07756) = 2077
3.877e+04 × exp(−0.2272/0.07756) = 2070
4863 × exp(−0.0665/0.07756) = 2062
2.401e+06 × exp(−0.5532/0.07756) = 1918
The other 4698 orderings add 3.522e+04.
Z = 8.656e+04, so F = −kT ln Z = -0.8817 eV for the cell, or -18.37 meV/atom. The mean ΔE is 0.2725 eV, so S = ln Z + ⟨ΔE⟩/kT = 11.369 + 3.513 = 14.882 k for the cell, against ln 17298277920 = 23.574 k for a random arrangement.

For F1 against temperature: the mean energy and the free energy of the arrangements (meV/atom above the lowest state, without vibrations), their entropy and heat capacity (k per atom), the lowest ordering's share, and the Warren–Cowley parameters of nearest shared sites (Li-Na, Li-Cu, Li-Ag, Na-Cu, Na-Ag, Cu-Ag), which are negative where unlike neighbours are commoner than by chance. Where the atoms' sizes differ much, that shell can miss the longer bonds, and since the parameters are normalised by the overall composition they can then pass their usual bounds. An ordering's symmetry copies count as arrangements here. A random arrangement's entropy is 0.491 k per atom.
100 K: E +0.9, F -0.3, S 0.128, C 0.291, lowest 24%, α 1.00 -4.38 1.00 -0.71 1.00 -4.46; 57% rests on samples worth 1 independent ones
200 K: E +1.8, F -1.8, S 0.209, C 0.087, lowest 0.6%, α 1.00 -3.57 1.00 -1.62 1.00 -0.56; 97% rests on samples worth 2 independent ones
300 K: E +2.6, F -3.8, S 0.246, C 0.083, lowest 0.1%, α 1.00 -3.00 1.00 -1.78 1.00 -0.95; 99% rests on samples worth 6 independent ones
450 K: E +3.3, F -7.2, S 0.271, C 0.043, lowest under 0.05%, α 1.00 -2.54 1.00 -1.92 1.00 -1.16; 100% rests on samples worth 6 independent ones
600 K: E +3.8, F -10.7, S 0.282, C 0.042, lowest under 0.05%, α 0.99 -2.42 0.98 -1.93 0.99 -1.33; 100% rests on samples worth 6 independent ones
750 K: E +4.5, F -14.5, S 0.294, C 0.068, lowest under 0.05%, α 0.95 -2.36 0.94 -1.86 0.97 -1.61; 100% rests on samples worth 7 independent ones
900 K: E +5.7, F -18.4, S 0.310, C 0.110, lowest under 0.05%, α 0.88 -2.29 0.85 -1.72 0.92 -1.96; 100% rests on samples worth 9 independent ones
1050 K: E +7.3, F -22.5, S 0.330, C 0.141, lowest under 0.05%, α 0.76 -2.19 0.71 -1.51 0.83 -2.28; 100% rests on samples worth 14 independent ones
1200 K: E +9.2, F -26.9, S 0.349, C 0.147, lowest under 0.05%, α 0.63 -2.10 0.55 -1.28 0.72 -2.47; 100% rests on samples worth 20 independent ones
1500 K: E +12.6, F -36.3, S 0.378, C 0.110, lowest under 0.05%, α 0.42 -1.99 0.27 -0.86 0.53 -2.45; 100% rests on samples worth 30 independent ones
1800 K: E +14.9, F -46.3, S 0.395, C 0.073, lowest under 0.05%, α 0.30 -1.95 0.08 -0.58 0.40 -2.21; 100% rests on samples worth 33 independent ones

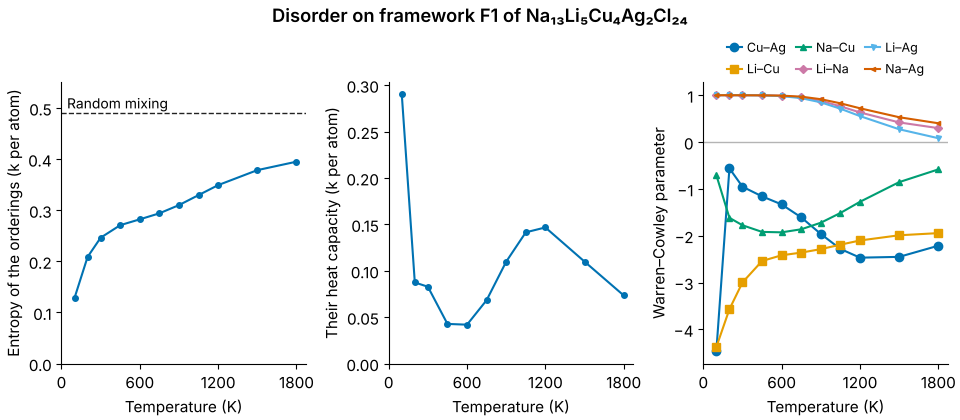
The orderings of framework F1 in equilibrium, without vibrations. Their entropy is 0.246 k per atom at 300 K and 0.310 at 900 K, against 0.491 for random mixing. A negative Warren–Cowley parameter means that unlike neighbours are commoner than by chance.

The lowest ordering of F1:
P1; a 7.773, b 12.152, c 12.276, α 101.8, β 108.4, γ 108.3
Na 0.998 0.615 0.112
Na 0.839 0.622 0.788
Na 0.494 0.867 0.364
Na 0.841 0.878 0.035
Na 0.173 0.624 0.453
Na 0.493 0.613 0.109
Na 0.679 0.881 0.711
Na 0.000 0.871 0.364
Na 0.339 0.624 0.790
Na 0.665 0.616 0.450
Na 0.835 0.119 0.284
Na 0.834 0.367 0.531
Na 0.661 0.360 0.198
Li 0.324 0.864 0.045
Li 0.488 0.119 0.597
Li 0.331 0.118 0.278
Li 0.334 0.367 0.530
Li 0.178 0.373 0.223
Cu 0.284 0.315 0.844
Cu 0.422 0.055 0.925
Cu 0.997 0.180 0.965
Cu 0.732 0.334 0.858
Ag 0.158 0.868 0.696
Ag 0.992 0.119 0.606
Cl 0.672 0.624 0.952
Cl 0.661 0.870 0.198
Cl 0.176 0.879 0.201
Cl 0.181 0.642 0.958
Cl 0.834 0.617 0.283
Cl 0.341 0.884 0.540
Cl 0.832 0.872 0.532
Cl 0.329 0.609 0.282
Cl 0.503 0.620 0.618
Cl 0.505 0.884 0.877
Cl 0.023 0.881 0.873
Cl 0.001 0.618 0.616
Cl 0.644 0.119 0.445
Cl 0.183 0.372 0.683
Cl 0.645 0.362 0.682
Cl 0.184 0.126 0.451
Cl 0.822 0.132 0.767
Cl 0.323 0.359 0.038
Cl 0.861 0.362 0.052
Cl 0.362 0.142 0.780
Cl 0.490 0.108 0.126
Cl 0.484 0.362 0.366
Cl 0.019 0.370 0.370
Cl 0.033 0.132 0.135
Na has 6 Cl at 2.71–2.86 Å; Li has 6 Cl at 2.42–2.85 Å; Cu has 2 or 3 Cl at 2.17–2.50 Å; Ag has 6 Cl at 2.68–2.98 Å.
Volume 20.49 Å³/atom. Energy 0.0 meV/atom.

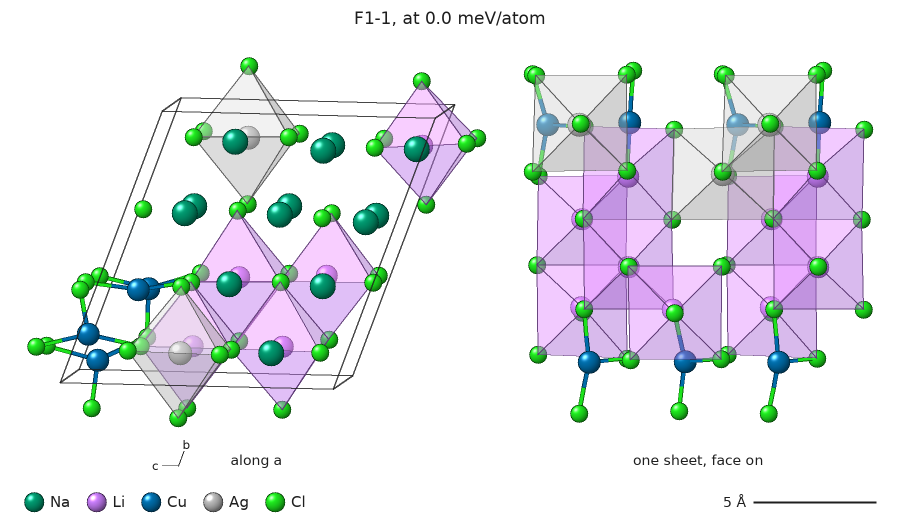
F1-1, at 0.0 meV/atom, seen along a (left) and as one sheet, face on (right), with its conventional cell outlined. Polyhedra are drawn round Li and Ag, and the bonds of Na are left out.

The special quasirandom structure of F1, relaxed:
P1; a 7.689, b 12.056, c 12.310, α 67.4, β 72.1, γ 73.5
Na 0.860 0.618 0.885
Na 0.867 0.124 0.392
Na 0.040 0.777 0.387
Na 0.958 0.700 0.139
Na 0.619 0.357 0.139
Na 0.208 0.443 0.381
Na 0.544 0.276 0.877
Na 0.270 0.527 0.633
Na 0.449 0.199 0.634
Na 0.716 0.956 0.884
Na 0.093 0.869 0.642
Na 0.458 0.708 0.134
Na 0.369 0.617 0.886
Li 0.254 0.060 0.102
Li 0.775 0.539 0.628
Li 0.842 0.028 0.106
Li 0.705 0.444 0.379
Li 0.245 0.944 0.874
Cu 0.001 0.304 0.860
Cu 0.927 0.235 0.599
Cu 0.455 0.038 0.313
Cu 0.515 0.885 0.579
Ag 0.108 0.364 0.133
Ag 0.541 0.774 0.380
Cl 0.709 0.950 0.395
Cl 0.438 0.189 0.134
Cl 0.946 0.180 0.145
Cl 0.198 0.949 0.394
Cl 0.542 0.292 0.386
Cl 0.779 0.534 0.140
Cl 0.287 0.532 0.132
Cl 0.008 0.303 0.378
Cl 0.861 0.609 0.393
Cl 0.639 0.882 0.138
Cl 0.128 0.877 0.135
Cl 0.373 0.611 0.383
Cl 0.178 0.426 0.884
Cl 0.459 0.691 0.638
Cl 0.945 0.687 0.635
Cl 0.695 0.449 0.880
Cl 0.044 0.785 0.889
Cl 0.294 0.017 0.657
Cl 0.807 0.064 0.639
Cl 0.533 0.788 0.891
Cl 0.373 0.104 0.890
Cl 0.088 0.353 0.635
Cl 0.613 0.382 0.627
Cl 0.894 0.124 0.897
Na has 6 Cl at 2.60–3.07 Å; Li has 4 or 6 Cl at 2.34–2.80 Å; Cu has 3 or 4 Cl at 2.23–2.57 Å; Ag has 6 Cl at 2.62–2.88 Å.
Volume 20.51 Å³/atom. Energy +12.9 meV/atom.

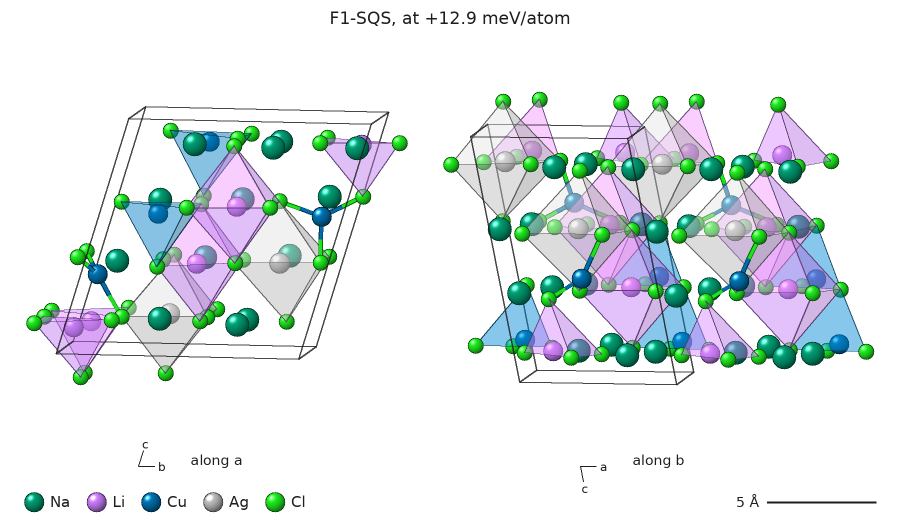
F1-SQS, at +12.9 meV/atom, seen along a (left) and along b (right), with its conventional cell outlined. Polyhedra are drawn round Li, Cu and Ag where four to nine neighbours enclose it, and the bonds of Na are left out.

## Framework F2

Framework F2 was taken from state S52. In its cell of 48 atoms, Li, Na, Cu and Ag share sites, which gives 17298277920 arrangements. With the shared sites taken as alike it has space group Fm-3m, and 96 symmetry operations map the cell on itself. 2046 distinct ones were relaxed. A lattice cluster expansion proposed most of them, by importance sampling, but every energy is the potential's own. In 156 the atoms left the framework as they relaxed.

At 300 K, kT = 0.02585 eV. For F2, the 10 largest terms g exp(−ΔE/kT), with ΔE in eV for the cell of 48 atoms above its lowest ordering, and g the number of arrangements that an ordering stands for:
4.541e+05 × exp(−0.1288/0.02585) = 3111
1.198e+05 × exp(−0.1028/0.02585) = 2250
4.787e+04 × exp(−0.0794/0.02585) = 2216
1.038e+05 × exp(−0.1024/0.02585) = 1978
2.689e+04 × exp(−0.0731/0.02585) = 1593
4.637e+04 × exp(−0.0904/0.02585) = 1403
4.467e+04 × exp(−0.0928/0.02585) = 1234
3.082e+05 × exp(−0.1441/0.02585) = 1170
2.83e+05 × exp(−0.1453/0.02585) = 1025
5.156e+04 × exp(−0.1040/0.02585) = 922.4
The other 2036 orderings add 3.364e+04.
Z = 5.054e+04, so F = −kT ln Z = -0.2800 eV for the cell, or -5.83 meV/atom. The mean ΔE is 0.1251 eV, so S = ln Z + ⟨ΔE⟩/kT = 10.831 + 4.838 = 15.669 k for the cell, against ln 17298277920 = 23.574 k for a random arrangement.

At 900 K, kT = 0.07756 eV. For F2, the 10 largest terms g exp(−ΔE/kT), with ΔE in eV for the cell of 48 atoms above its lowest ordering, and g the number of arrangements that an ordering stands for:
3.038e+07 × exp(−0.3349/0.07756) = 4.049e+05
3.028e+07 × exp(−0.3601/0.07756) = 2.915e+05
1.339e+07 × exp(−0.2985/0.07756) = 2.853e+05
3.978e+07 × exp(−0.3840/0.07756) = 2.812e+05
8.156e+06 × exp(−0.2671/0.07756) = 2.606e+05
5.494e+06 × exp(−0.2379/0.07756) = 2.557e+05
2.29e+07 × exp(−0.3509/0.07756) = 2.482e+05
6.767e+07 × exp(−0.4356/0.07756) = 2.463e+05
1.053e+07 × exp(−0.2939/0.07756) = 2.38e+05
1.501e+07 × exp(−0.3261/0.07756) = 2.24e+05
The other 2036 orderings add 2.347e+07.
Z = 2.62e+07, so F = −kT ln Z = -1.3248 eV for the cell, or -27.60 meV/atom. The mean ΔE is 0.4267 eV, so S = ln Z + ⟨ΔE⟩/kT = 17.081 + 5.501 = 22.583 k for the cell, against ln 17298277920 = 23.574 k for a random arrangement.

For F2 against temperature: the mean energy and the free energy of the arrangements (meV/atom above the lowest state, without vibrations), their entropy and heat capacity (k per atom), the lowest ordering's share, and the Warren–Cowley parameters of nearest shared sites (Li-Na, Li-Cu, Li-Ag, Na-Cu, Na-Ag, Cu-Ag), which are negative where unlike neighbours are commoner than by chance. Where the atoms' sizes differ much, that shell can miss the longer bonds, and since the parameters are normalised by the overall composition they can then pass their usual bounds. An ordering's symmetry copies count as arrangements here. A random arrangement's entropy is 0.491 k per atom.
100 K: E +1.5, F 0.0, S 0.168, C 0.181, lowest 27%, α -0.07 0.39 0.36 -0.37 -0.10 -0.55; 16% rests on samples worth 8 independent ones
200 K: E +2.9, F -2.1, S 0.291, C 0.095, lowest 1.4%, α -0.07 0.19 0.06 -0.32 0.02 -0.40; 89% rests on samples worth 32 independent ones
300 K: E +3.7, F -4.8, S 0.326, C 0.100, lowest 0.2%, α -0.06 0.12 0.00 -0.30 0.03 -0.30; 97% rests on samples worth 52 independent ones
450 K: E +5.6, F -9.4, S 0.386, C 0.189, lowest under 0.05%, α -0.04 0.05 -0.01 -0.22 0.01 -0.20; 99% rests on samples worth 109 independent ones
600 K: E +7.8, F -14.7, S 0.436, C 0.137, lowest under 0.05%, α -0.05 0.02 -0.01 -0.14 -0.02 -0.12; 100% rests on samples worth 180 independent ones
750 K: E +9.2, F -20.5, S 0.460, C 0.077, lowest under 0.05%, α -0.05 0.00 -0.01 -0.09 -0.04 -0.09; 100% rests on samples worth 245 independent ones
900 K: E +9.9, F -26.5, S 0.470, C 0.046, lowest under 0.05%, α -0.05 -0.01 -0.01 -0.07 -0.05 -0.06; 100% rests on samples worth 301 independent ones
1050 K: E +10.4, F -32.7, S 0.476, C 0.030, lowest under 0.05%, α -0.05 -0.02 -0.01 -0.06 -0.05 -0.05; 100% rests on samples worth 345 independent ones
1200 K: E +10.8, F -38.8, S 0.480, C 0.022, lowest under 0.05%, α -0.04 -0.03 -0.01 -0.06 -0.05 -0.05; 100% rests on samples worth 378 independent ones
1500 K: E +11.2, F -51.3, S 0.483, C 0.013, lowest under 0.05%, α -0.04 -0.04 -0.01 -0.05 -0.05 -0.04; 100% rests on samples worth 418 independent ones
1800 K: E +11.5, F -63.8, S 0.485, C 0.008, lowest under 0.05%, α -0.04 -0.04 -0.01 -0.05 -0.06 -0.03; 100% rests on samples worth 440 independent ones

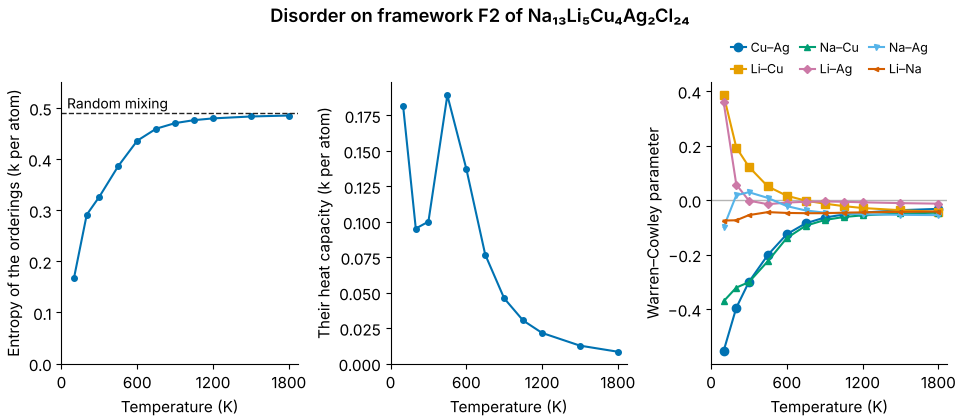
The orderings of framework F2 in equilibrium, without vibrations. Their entropy is 0.326 k per atom at 300 K and 0.470 at 900 K, against 0.491 for random mixing. A negative Warren–Cowley parameter means that unlike neighbours are commoner than by chance.

The lowest ordering of F2:
P1; a 7.712, b 12.171, c 12.253, α 66.3, β 71.8, γ 71.6
Na 0.765 0.968 0.007
Na 0.189 0.715 0.931
Na 0.759 0.453 0.521
Na 0.425 0.967 0.672
Na 0.432 0.453 0.187
Na 0.682 0.208 0.437
Na 0.091 0.461 0.849
Na 0.361 0.209 0.094
Na 0.096 0.959 0.345
Na 0.928 0.463 0.183
Na 0.598 0.460 0.843
Na 0.523 0.711 0.263
Na 0.865 0.708 0.599
Li 0.491 0.188 0.780
Li 0.928 0.964 0.679
Li 0.158 0.229 0.419
Li 0.013 0.211 0.757
Li 0.258 0.454 0.517
Cu 0.883 0.211 0.094
Cu 0.667 0.736 0.905
Cu 0.382 0.710 0.599
Cu 0.001 0.694 0.284
Ag 0.258 0.953 0.015
Ag 0.597 0.960 0.350
Cl 0.893 0.196 0.592
Cl 0.518 0.709 0.761
Cl 0.964 0.712 0.798
Cl 0.351 0.224 0.610
Cl 0.773 0.415 0.031
Cl 0.772 0.957 0.523
Cl 0.590 0.460 0.354
Cl 0.609 0.971 0.831
Cl 0.472 0.198 0.298
Cl 0.163 0.706 0.399
Cl 0.677 0.716 0.434
Cl 0.023 0.210 0.274
Cl 0.396 0.503 0.659
Cl 0.430 0.960 0.175
Cl 0.264 0.461 0.015
Cl 0.247 0.916 0.538
Cl 0.189 0.209 0.917
Cl 0.892 0.716 0.126
Cl 0.426 0.708 0.068
Cl 0.671 0.217 0.892
Cl 0.103 0.448 0.361
Cl 0.096 0.969 0.840
Cl 0.941 0.454 0.677
Cl 0.911 0.007 0.163
Na has 6 Cl at 2.67–2.91 Å; Li has 4 or 6 Cl at 2.39–2.78 Å; Cu has 3 or 4 Cl at 2.23–2.66 Å (uncounted ones from 2.68); Ag has 6 Cl at 2.62–2.99 Å.
Volume 20.34 Å³/atom. Energy +1.1 meV/atom.

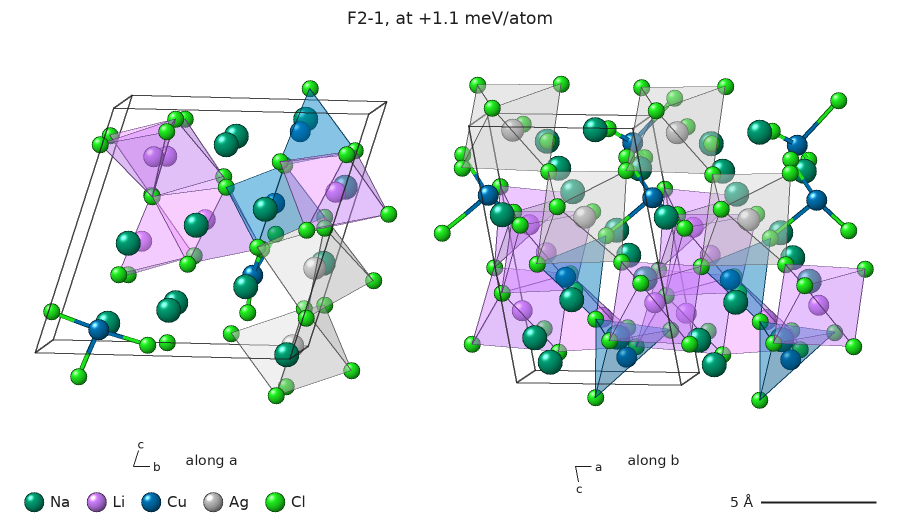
F2-1, at +1.1 meV/atom, seen along a (left) and along b (right), with its conventional cell outlined. Polyhedra are drawn round Li, Cu and Ag where four to nine neighbours enclose it, and the bonds of Na are left out.

The special quasirandom structure of F2, relaxed:
P1; a 7.643, b 12.093, c 12.261, α 66.9, β 72.1, γ 71.7
Na 0.063 0.320 0.036
Na 0.717 0.491 0.546
Na 0.232 0.986 0.045
Na 0.231 0.487 0.555
Na 0.584 0.324 0.020
Na 0.911 0.144 0.540
Na 0.667 0.905 0.783
Na 0.902 0.651 0.038
Na 0.153 0.405 0.289
Na 0.325 0.068 0.290
Na 0.652 0.400 0.295
Na 0.987 0.739 0.287
Na 0.411 0.651 0.041
Li 0.497 0.218 0.799
Li 0.818 0.067 0.296
Li 0.583 0.824 0.532
Li 0.071 0.805 0.525
Li 0.479 0.735 0.303
Cu 0.813 0.576 0.770
Cu 0.029 0.220 0.758
Cu 0.301 0.580 0.806
Cu 0.390 0.176 0.513
Ag 0.169 0.902 0.787
Ag 0.735 0.985 0.049
Cl 0.033 0.395 0.796
Cl 0.495 0.230 0.293
Cl 0.985 0.228 0.294
Cl 0.533 0.415 0.780
Cl 0.283 0.998 0.550
Cl 0.234 0.486 0.043
Cl 0.395 0.679 0.524
Cl 0.402 0.158 0.032
Cl 0.530 0.717 0.783
Cl 0.803 0.576 0.294
Cl 0.323 0.575 0.296
Cl 0.026 0.722 0.779
Cl 0.547 0.296 0.550
Cl 0.575 0.823 0.039
Cl 0.781 0.964 0.535
Cl 0.732 0.483 0.049
Cl 0.825 0.093 0.790
Cl 0.162 0.897 0.296
Cl 0.652 0.899 0.304
Cl 0.323 0.079 0.798
Cl 0.897 0.660 0.538
Cl 0.890 0.138 0.072
Cl 0.062 0.322 0.536
Cl 0.080 0.819 0.028
Na has 6 Cl at 2.64–3.01 Å; Li has 5 or 6 Cl at 2.40–2.91 Å; Cu has 3 or 4 Cl at 2.27–2.66 Å; Ag has 6 Cl at 2.63–2.96 Å.
Volume 20.15 Å³/atom. Energy +9.7 meV/atom.

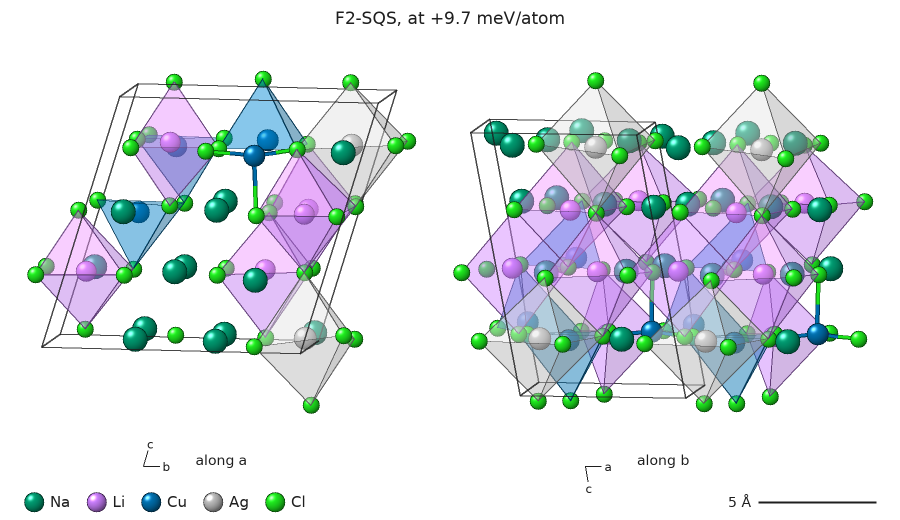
F2-SQS, at +9.7 meV/atom, seen along a (left) and along b (right), with its conventional cell outlined. Polyhedra are drawn round Li, Cu and Ag where four to nine neighbours enclose it, and the bonds of Na are left out.

## Framework F3

Framework F3 was taken from state S453. In its cell of 48 atoms, Li, Na, Cu and Ag share sites, which gives 17298277920 arrangements. With the shared sites taken as alike it has space group P1, and 1 symmetry operations map the cell on itself. 2241 distinct ones were relaxed. A lattice cluster expansion proposed most of them, by importance sampling, but every energy is the potential's own. In 166 the atoms left the framework as they relaxed.

At 300 K, kT = 0.02585 eV. For F3, the 10 largest terms g exp(−ΔE/kT), with ΔE in eV for the cell of 48 atoms above its lowest ordering, and g the number of arrangements that an ordering stands for:
6.574e+04 × exp(−0.0068/0.02585) = 5.06e+04
1.735e+07 × exp(−0.2615/0.02585) = 701.9
1.479e+06 × exp(−0.2093/0.02585) = 450.9
1.729e+06 × exp(−0.2172/0.02585) = 388.8
1.341e+07 × exp(−0.2703/0.02585) = 386.3
4.146e+06 × exp(−0.2440/0.02585) = 329.6
4.726e+05 × exp(−0.1910/0.02585) = 292.4
1.75e+04 × exp(−0.1080/0.02585) = 267.9
1.268e+07 × exp(−0.2784/0.02585) = 266.7
4.385e+04 × exp(−0.1343/0.02585) = 243.5
The other 2231 orderings add 5188.
Z = 5.911e+04, so F = −kT ln Z = -0.2840 eV for the cell, or -5.92 meV/atom. The mean ΔE is 0.0413 eV, so S = ln Z + ⟨ΔE⟩/kT = 10.987 + 1.598 = 12.585 k for the cell, against ln 17298277920 = 23.574 k for a random arrangement.

At 900 K, kT = 0.07756 eV. For F3, the 10 largest terms g exp(−ΔE/kT), with ΔE in eV for the cell of 48 atoms above its lowest ordering, and g the number of arrangements that an ordering stands for:
1.735e+07 × exp(−0.2615/0.07756) = 5.957e+05
1.341e+07 × exp(−0.2703/0.07756) = 4.111e+05
2.589e+07 × exp(−0.3250/0.07756) = 3.918e+05
3.983e+07 × exp(−0.3629/0.07756) = 3.697e+05
1.911e+07 × exp(−0.3083/0.07756) = 3.591e+05
1.268e+07 × exp(−0.2784/0.07756) = 3.5e+05
2.721e+07 × exp(−0.3400/0.07756) = 3.393e+05
2.187e+07 × exp(−0.3255/0.07756) = 3.29e+05
1.998e+07 × exp(−0.3228/0.07756) = 3.11e+05
3.437e+07 × exp(−0.3650/0.07756) = 3.105e+05
The other 2231 orderings add 3.618e+07.
Z = 3.995e+07, so F = −kT ln Z = -1.3575 eV for the cell, or -28.28 meV/atom. The mean ΔE is 0.4184 eV, so S = ln Z + ⟨ΔE⟩/kT = 17.503 + 5.395 = 22.898 k for the cell, against ln 17298277920 = 23.574 k for a random arrangement.

For F3 against temperature: the mean energy and the free energy of the arrangements (meV/atom above the lowest state, without vibrations), their entropy and heat capacity (k per atom), the lowest ordering's share, and the Warren–Cowley parameters of nearest shared sites (Li-Na, Li-Cu, Li-Ag, Na-Cu, Na-Ag, Cu-Ag), which are negative where unlike neighbours are commoner than by chance. Where the atoms' sizes differ much, that shell can miss the longer bonds, and since the parameters are normalised by the overall composition they can then pass their usual bounds. An ordering's symmetry copies count as arrangements here. A random arrangement's entropy is 0.491 k per atom.
100 K: E +1.9, F -0.1, S 0.231, C 0.000, lowest under 0.05%, α -0.16 0.17 -0.04 -0.20 0.04 -0.30; 100% rests on samples worth 1 independent ones
200 K: E +1.9, F -2.1, S 0.232, C 0.007, lowest under 0.05%, α -0.15 0.17 -0.04 -0.20 0.04 -0.30; 100% rests on samples worth 1 independent ones
300 K: E +2.6, F -4.2, S 0.262, C 0.247, lowest under 0.05%, α -0.14 0.16 -0.03 -0.20 0.03 -0.28; 100% rests on samples worth 1 independent ones
450 K: E +7.6, F -8.7, S 0.418, C 0.251, lowest under 0.05%, α -0.07 0.06 0.01 -0.12 -0.03 -0.15; 100% rests on samples worth 33 independent ones
600 K: E +9.3, F -14.4, S 0.459, C 0.076, lowest under 0.05%, α -0.05 0.01 0.01 -0.08 -0.04 -0.11; 100% rests on samples worth 150 independent ones
750 K: E +10.0, F -20.4, S 0.471, C 0.040, lowest under 0.05%, α -0.05 0.00 0.00 -0.07 -0.04 -0.09; 100% rests on samples worth 245 independent ones
900 K: E +10.5, F -26.5, S 0.477, C 0.026, lowest under 0.05%, α -0.04 -0.01 -0.01 -0.06 -0.04 -0.09; 100% rests on samples worth 325 independent ones
1050 K: E +10.7, F -32.7, S 0.480, C 0.019, lowest under 0.05%, α -0.04 -0.02 -0.01 -0.06 -0.04 -0.08; 100% rests on samples worth 386 independent ones
1200 K: E +11.0, F -38.9, S 0.483, C 0.014, lowest under 0.05%, α -0.04 -0.02 -0.02 -0.05 -0.04 -0.08; 100% rests on samples worth 430 independent ones
1500 K: E +11.2, F -51.5, S 0.485, C 0.009, lowest under 0.05%, α -0.04 -0.03 -0.03 -0.05 -0.04 -0.07; 100% rests on samples worth 485 independent ones
1800 K: E +11.4, F -64.0, S 0.486, C 0.006, lowest under 0.05%, α -0.04 -0.03 -0.03 -0.05 -0.04 -0.07; 100% rests on samples worth 513 independent ones

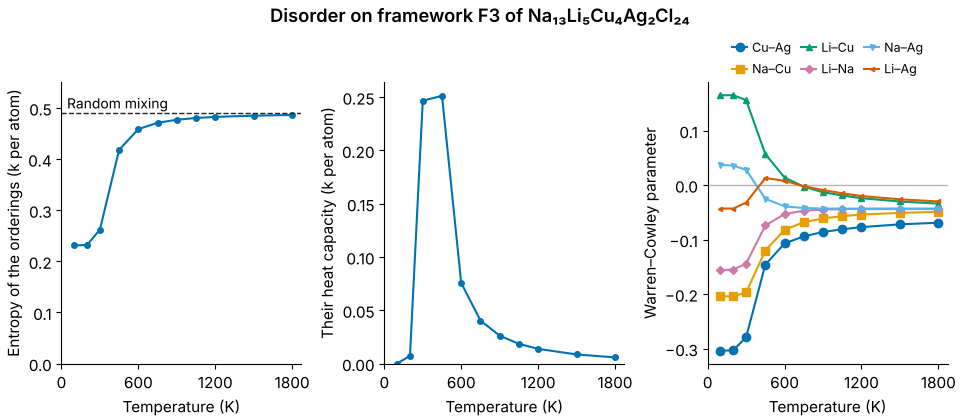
The orderings of framework F3 in equilibrium, without vibrations. Their entropy is 0.262 k per atom at 300 K and 0.477 at 900 K, against 0.491 for random mixing. A negative Warren–Cowley parameter means that unlike neighbours are commoner than by chance.

The lowest ordering of F3:
P1; a 9.434, b 10.231, c 10.239, α 98.4, β 90.2, γ 90.1
Na 0.821 0.408 0.412
Na 0.821 0.914 0.914
Na 0.825 0.790 0.540
Na 0.821 0.661 0.159
Na 0.493 0.241 0.246
Na 0.483 0.127 0.858
Na 0.489 0.995 0.492
Na 0.490 0.754 0.748
Na 0.492 0.497 0.995
Na 0.153 0.570 0.574
Na 0.158 0.462 0.199
Na 0.154 0.324 0.824
Na 0.147 0.083 0.084
Li 0.822 0.531 0.786
Li 0.824 0.169 0.664
Li 0.159 0.683 0.925
Li 0.485 0.394 0.637
Li 0.145 0.181 0.468
Cu 0.150 0.922 0.699
Cu 0.821 0.304 0.016
Cu 0.826 0.077 0.260
Cu 0.487 0.626 0.405
Ag 0.487 0.864 0.128
Ag 0.153 0.832 0.328
Cl 0.631 0.059 0.075
Cl 0.660 0.963 0.701
Cl 0.626 0.781 0.336
Cl 0.663 0.694 0.943
Cl 0.660 0.569 0.591
Cl 0.688 0.420 0.172
Cl 0.656 0.333 0.802
Cl 0.689 0.171 0.433
Cl 0.358 0.441 0.405
Cl 0.322 0.290 0.034
Cl 0.337 0.198 0.638
Cl 0.310 0.045 0.298
Cl 0.284 0.922 0.884
Cl 0.316 0.789 0.539
Cl 0.298 0.682 0.125
Cl 0.324 0.541 0.782
Cl 0.986 0.732 0.754
Cl 0.989 0.624 0.370
Cl 0.993 0.511 0.982
Cl 0.981 0.364 0.625
Cl 0.018 0.250 0.278
Cl 0.954 0.151 0.897
Cl 0.011 0.006 0.551
Cl 0.954 0.901 0.156
Na has 6 Cl at 2.68–2.86 Å; Li has 5 or 6 Cl at 2.43–2.80 Å; Cu has 2 or 4 Cl at 2.23–2.64 Å (uncounted ones from 2.73); Ag has 5 or 6 Cl at 2.54–3.00 Å.
Volume 20.37 Å³/atom. Energy +1.7 meV/atom.

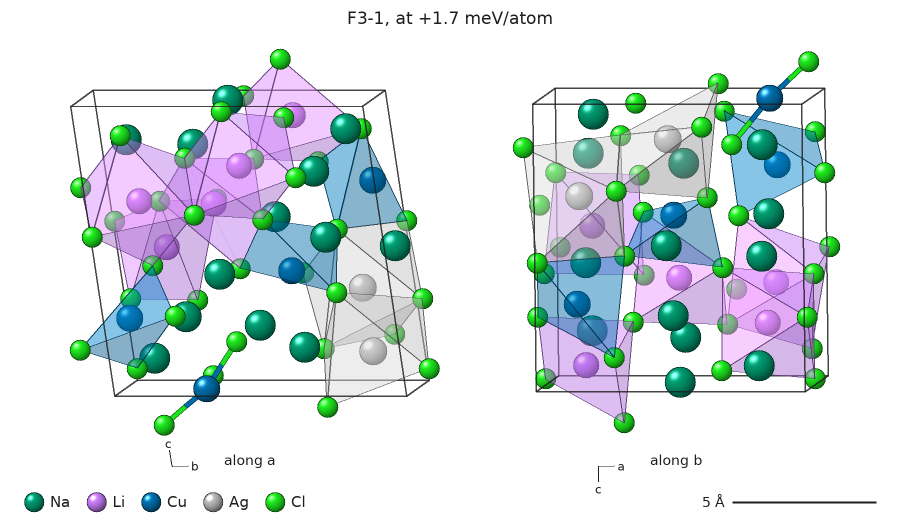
F3-1, at +1.7 meV/atom, seen along a (left) and along b (right), with its conventional cell outlined. Polyhedra are drawn round Li, Cu and Ag where four to nine neighbours enclose it, and the bonds of Na are left out.

The special quasirandom structure of F3, relaxed:
P1; a 9.421, b 10.218, c 10.220, α 99.9, β 92.3, γ 90.5
Na 0.832 0.478 0.223
Na 0.828 0.595 0.595
Na 0.156 0.296 0.049
Na 0.828 0.089 0.096
Na 0.819 0.209 0.457
Na 0.818 0.336 0.839
Na 0.475 0.741 0.747
Na 0.478 0.257 0.261
Na 0.498 0.512 0.013
Na 0.159 0.677 0.177
Na 0.819 0.957 0.720
Na 0.485 0.118 0.871
Na 0.153 0.163 0.662
Li 0.496 0.887 0.117
Li 0.481 0.004 0.481
Li 0.156 0.916 0.926
Li 0.826 0.711 0.965
Li 0.157 0.829 0.507
Cu 0.784 0.853 0.356
Cu 0.169 0.047 0.270
Cu 0.127 0.430 0.443
Cu 0.490 0.373 0.665
Ag 0.483 0.617 0.391
Ag 0.159 0.550 0.801
Cl 0.655 0.912 0.927
Cl 0.639 0.040 0.293
Cl 0.624 0.178 0.654
Cl 0.659 0.295 0.048
Cl 0.666 0.425 0.418
Cl 0.657 0.549 0.802
Cl 0.689 0.702 0.175
Cl 0.644 0.803 0.548
Cl 0.332 0.519 0.582
Cl 0.331 0.724 0.972
Cl 0.339 0.829 0.347
Cl 0.296 0.939 0.702
Cl 0.327 0.073 0.073
Cl 0.303 0.166 0.440
Cl 0.323 0.333 0.841
Cl 0.328 0.465 0.205
Cl 0.005 0.273 0.271
Cl 0.986 0.374 0.633
Cl 0.983 0.515 0.009
Cl 0.021 0.634 0.406
Cl 0.984 0.757 0.789
Cl 0.019 0.902 0.135
Cl 0.960 0.979 0.494
Cl 0.990 0.126 0.880
Na has 6 Cl at 2.64–3.08 Å; Li has 4 to 6 Cl at 2.41–2.97 Å; Cu has 3 or 4 Cl at 2.27–2.60 Å; Ag has 5 or 6 Cl at 2.62–2.81 Å.
Volume 20.17 Å³/atom. Energy +11.9 meV/atom.

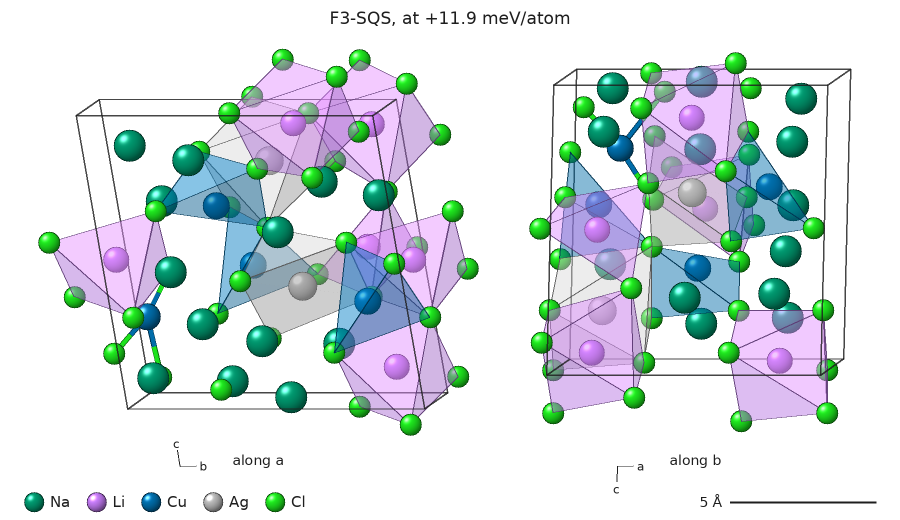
F3-SQS, at +11.9 meV/atom, seen along a (left) and along b (right), with its conventional cell outlined. Polyhedra are drawn round Li, Cu and Ag where four to nine neighbours enclose it, and the bonds of Na are left out.

## Competing phases

403 phases of these elements were relaxed in the same potential. They are known or predicted structures, some with an element swapped. The lowest mixture of them with the composition Na13Li5Cu4Ag2Cl24, by shares of the atoms, with formation energies in eV per atom:
0.0833 of AgCl (Fm-3m), -0.5526
0.2083 of LiCl (Fm-3m), -2.0529
0.5417 of NaCl (Fm-3m), -2.0527
0.1667 of CuCl (F-43m), -0.5948
The mixture's formation energy is -1.6847 and that of the lowest state of Na13Li5Cu4Ag2Cl24 is -1.6566 eV per atom, so the crystal lies 28.2 meV/atom above the mixture at 0 K, without zero-point energy. At 0 K in this potential, Na13Li5Cu4Ag2Cl24 is unstable against decomposition into AgCl, LiCl, NaCl and CuCl. A competing phase that the list lacks would raise that height.

Other phases, with the space group that each started in, its formation energy in eV per atom and its height in meV per atom above that mixture's plane, which isn't unique, as the mixture has fewer phases than elements:
Ag (Fm-3m) 0.000, 0
CuCl (P63mc) -0.595, 0
Ag (P63/mmc) 0.001, +2
Ag (P63/mmc) 0.004, +4
LiCl (P63mc) -2.048, +5
LiCuCl2 (I-42d) -1.317, +7
Li3CuCl4 (R3m) -1.680, +8
Li2CuCl3 (Imm2) -1.559, +8
Li4CuCl5 (R3m) -1.753, +8
NaAg5Cl6 (C2/m) -0.793, +9
Na4AgCl5 (Immm) -1.743, +9
Na5AgCl6 (C2/m) -1.793, +10
Na5LiCl6 (C2/m) -2.041, +11
Na3AgCl4 (I4/mmm) -1.666, +12
NaLi5Cl6 (C2/m) -2.040, +13
Na4LiCl5 (C2/m) -2.040, +13
NaLi4Cl5 (C2/m) -2.039, +14
Na2AgCl3 (Immm) -1.537, +15
LiAg5Cl6 (C2/m) -0.787, +16
Na3Ag5Cl8 (R-3m) -1.098, +17
Na3LiCl4 (Cmmm) -2.036, +17
Na3Li2Cl5 (Imm2) -2.035, +18
LiCl (P63/mmc) -2.034, +18
Na5Li3Cl8 (R-3m) -2.033, +19
Li3AgCl4 (Pmn21) -1.658, +20
Na2LiCl3 (Immm) -2.033, +20
Na3Li5Cl8 (R-3m) -2.033, +20
Li5AgCl6 (C2/m) -1.782, +21
Li4AgCl5 (P3m1) -1.730, +23
CuAg9 (P4/mmm) 0.018, +27
Li2AgCl3 (Fdd2) -1.525, +27
NaLi2Cl3 (I4/mmm) -2.024, +29
CuAg8 (I4/mmm) 0.020, +30
CuAg7 (P4/mmm) 0.023, +33
LiAgCl2 (I-42d) -1.269, +33
NaLi3Cl4 (Pmn21) -2.019, +34
Li6CuCl8 (Fm-3m) -1.758, +37
CuAg6 (I4/mmm) 0.026, +38
LiAg2Cl3 (Cmc21) -1.014, +38
NaLi2Cl3 (Pbcn) -2.014, +39
CuAg4 (P4/nmm) 0.023, +40
Na6CuCl8 (Fm-3m) -1.753, +43
CuAg3Cl4 (Pmn21) -0.520, +43
CuAg5 (P4/mmm) 0.030, +44
NaCuCl2 (R-3m) -1.279, +44
Cu13Cl15 (Cm) -0.587, +45
Cu2Ag7 (I4/mmm) 0.026, +45
LiAg3Cl4 (I-42m) -0.881, +47
CuAg3 (P4/nmm) 0.029, +50
Na2CuCl3 (Pnma) -1.516, +50
NaLiCl2 (Cmcm) -2.002, +51
Cu3Ag17 (P1) 0.039, +52
Cu3Ag7 (P4/mmm) 0.027, +52
Cu16Cl19 (Cm) -0.585, +53
LiAg4Cl5 (P3m1) -0.797, +56
LiCu2Cl4 (C2/c) -1.028, +57
NaAg4Cl5 (P3m1) -0.796, +57
Cu2Ag5 (I4/mmm) 0.033, +57
AgCl (P63mc) -0.495, +58
CuAg2 (I4/mmm) 0.030, +58
CuAg4Cl5 (R3m) -0.503, +58
CuCl (I4/m) -0.536, +58
NaLi3Cl4 (Cmcm) -1.993, +60
Li2CuCl3 (Pnma) -1.505, +62
Cu2Ag3 (P4/nmm) 0.030, +64
Cu3Ag5 (P4/mmm) 0.034, +65
NaCl (P63/mmc) -1.983, +69
Cu4Ag5 (I4/mmm) 0.034, +71
CuAg (P4/nmm) 0.031, +73
Cu3Ag4 (I4/mmm) 0.038, +74
Na2AgCl3 (Pnma) -1.478, +75
NaAg3Cl4 (I-42m) -0.851, +77
Cu3Cl4 (I-42m) -0.590, +78
NaAg2Cl3 (Cc) -0.971, +82
CuAg6Cl8 (P-1) -0.513, +82
Cu5Ag4 (I4/mmm) 0.037, +84
Cu (Fm-3m) 0.000, +84
Na2Cu2Cl5 (Ima2) -1.214, +85
Cu3Ag2 (P4/nmm) 0.037, +87
Cu (P63/mmc) 0.003, +88
Cu5Cl7 (P-1) -0.591, +88
Cu (P63/mmc) 0.008, +92
Cu5Ag3 (P4/mmm) 0.041, +94
Cu2Ag (I4/mmm) 0.040, +97
Cu7Ag3 (P4/mmm) 0.039, +98
Cu19Ag (P-1) 0.018, +99
CuAg4Cl6 (Cc) -0.509, +102
CuAg2Cl4 (I-42m) -0.539, +105
Na6AgCl8 (Fm-3m) -1.684, +106
Cu3Ag (P4/nmm) 0.043, +106
Cu4Ag (P4/nmm) 0.039, +107
Cu7Ag2 (I4/mmm) 0.041, +107
Cu9Ag (Pmmm) 0.031, +107
Cu8Ag (I4/mmm) 0.034, +109
Ag7Cl8 (Fm-3m) -0.480, +110
Cu7Ag (Pmmm) 0.038, +112
NaCuCl3 (P21/c) -1.168, +112
LiCu2Cl4 (P-42m) -0.970, +114
Na3Ag4Cl8 (C2/m) -1.074, +115
NaCuCl3 (P-1) -1.164, +116
Cu2AgCl4 (P-42m) -0.531, +125
Cu2Ag2Cl5 (C2/m) -0.508, +125
Li3Ag4Cl8 (C2/m) -1.061, +128
LiCuCl3 (P21/c) -1.152, +128
Cu3Ag2Cl8 (C2/m) -0.570, +130
Na4Ag3Cl8 (C2/m) -1.257, +132
CuCl2 (C2/m) -0.626, +138
Cu4AgCl7 (Cmcm) -0.532, +141
Ag5Cl6 (C2/m) -0.461, +142
NaCu2Cl4 (P-42m) -0.938, +146
Cu2Cl3 (Imm2) -0.547, +150
Cu2Cl3 (R-3c) -0.541, +156
Na3Cu2Cl7 (Ccce) -1.250, +159
Na2Ag3Cl6 (C2/m) -0.984, +164
CuAgCl3 (C2/c) -0.513, +167
LiAg15 (P-6m2) -0.017, +170
Na3Ag2Cl6 (R-3m) -1.247, +174
CuAg5Cl8 (I-4) -0.459, +179
Na4AgCl6 (Cc) -1.514, +180
LiAg4Cl6 (Cc) -0.693, +182
Ag4Cl5 (P-1) -0.429, +185
Na2Ag2Cl5 (Ima2) -1.069, +212
Ag3Cl4 (P-1) -0.418, +213
LiAg2Cl4 (Imma) -0.845, +215
CuAg3Cl6 (P21/c) -0.455, +216
Cu5AgCl12 (P-1) -0.543, +217
NaAg2Cl4 (Imma) -0.836, +224
LiCu19 (P-1) 0.000, +230
LiAg5Cl8 (I-4) -0.607, +238
Ag3Cl4 (I41/amd) -0.391, +241
NaAg5Cl8 (I-4) -0.604, +242
Ag5Cl7 (P-1) -0.390, +255
Li3Ag3Cl8 (R-3m) -1.010, +264
LiCu15 (P4/mmm) 0.000, +266
LiCu15 (P-6m2) 0.006, +272
Cu2AgCl6 (P-1) -0.476, +280
Na3Ag3Cl8 (R-3m) -0.993, +282
LiAg4Cl7 (Cm) -0.604, +290
NaAg4Cl7 (Cm) -0.604, +291
LiAg8 (I4/mmm) -0.038, +295
NaAgCl3 (P21/c) -0.968, +296
Na4Cu3Cl12 (Im-3) -1.047, +296
CuAg4Cl8 (C2/m) -0.384, +303
Ag2Cl3 (C2/c) -0.360, +303
Na2Ag3Cl7 (Cmc21) -0.841, +303
NaAg12 (I4/mmm) 0.077, +308
Cu2Ag5Cl12 (P-1) -0.395, +312
CuAgCl4 (C2/c) -0.431, +320
LiAgCl3 (Cc) -0.943, +321
NaAg7Cl12 (Im-3) -0.487, +326
LiCu11 (C2/m) -0.001, +327
Ag2Cl3 (R-3c) -0.334, +329
NaAg3Cl6 (Cmmm) -0.632, +331
LiAg7 (Fm-3m) -0.042, +333
NaAgCl3 (R-3c) -0.925, +339
LiCuCl4 (P21/c) -0.899, +352
Ag5Cl8 (C2/m) -0.326, +354
LiAg4Cl8 (C2/m) -0.556, +355
Li2Ag13 (P-1) -0.044, +356
CuAg6Cl12 (P-1) -0.342, +360
CuAgCl4 (C2/c) -0.390, +361
Ag3Cl5 (P-1) -0.328, +362
NaCuCl4 (P21/c) -0.888, +362
LiAgCl3 (R-3c) -0.900, +363
Na2Ag3Cl8 (C2/m) -0.777, +365
NaAg8 (I4/mmm) 0.035, +368
CuAg2Cl6 (P21/c) -0.367, +379
NaAgCl3 (P4mm) -0.883, +380
Na2Ag17 (R-3m) 0.076, +391
NaAg6Cl12 (R-3) -0.459, +396
CuAg3Cl8 (C2/m) -0.344, +400
Li2Ag5Cl12 (C2/m) -0.610, +404
LiCl2 (P-1) -1.330, +406
LiAg6 (R-3m) -0.022, +407
LiCu8 (P-1) -0.001, +407
NaAg7 (Fm-3m) 0.033, +408
NaAg2Cl5 (Cmcm) -0.652, +414
CuAg5Cl12 (P-1) -0.312, +429
LiAg5 (Cmmm) -0.059, +441
LiCu7 (P-1) -0.002, +446
NaAgCl4 (P21/c) -0.774, +463
LiAgCl4 (P21/c) -0.763, +473
LiAg3Cl8 (C2/m) -0.511, +476
AgCl2 (C2/m) -0.254, +483
Na4Cl3 (R-3m) -1.705, +484
NaAg3Cl8 (C2/m) -0.501, +486
AgCl2 (P-1) -0.239, +498
NaAg5Cl12 (P-1) -0.405, +498
LiCu6 (R-3) -0.002, +499
Li3Ag13 (Amm2) -0.061, +502
LiAg4 (I4/m) -0.075, +525
CuAgCl6 (P-1) -0.283, +557
NaAg5 (P6/mmm) 0.064, +564
LiCu5 (C2/m) -0.004, +566
NaAgCl5 (C2/c) -0.628, +590
Li2Ag7 (P-62m) -0.063, +603
LiCl3 (P21/m) -0.975, +604
Li3Cu13 (Amm2) 0.004, +635
NaAgCl6 (P-1) -0.562, +642
Ag3Cl8 (P-1) -0.150, +653
LiAg3 (I4/mmm) -0.095, +655
LiAg3 (P63/mmc) -0.089, +661
LiAg3 (Pm-3m) -0.087, +663
LiCu4 (I4/m) 0.000, +667
NaCl3 (Pnma) -0.908, +671
NaCl3 (R-3m) -0.887, +692
Na2Ag7 (R-3m) 0.041, +708
Li3Ag8 (C2/m) -0.100, +718
AgCl3 (P21/c) -0.080, +749
Li2Ag5 (C2/m) -0.102, +756
Li2Ag5 (C2/c) -0.085, +772
LiCl5 (Cm) -0.640, +781
Li2Cu7 (R-3m) 0.062, +794
Li3Ag7 (C2/m) -0.103, +797
Li3Ag7 (C2/m) -0.098, +802
NaAg3 (I4/mmm) 0.063, +813
LiCu3 (I4/mmm) 0.001, +814
LiCu3 (Pm-3m) 0.006, +820
NaCl5 (Cm) -0.598, +823
LiCu3 (P63/mmc) 0.011, +824
AgCl5 (P21/m) -0.045, +876
Li3Cu8 (P-1) 0.002, +882
LiAg2 (Fddd) -0.110, +890
LiAg2 (Pnma) -0.107, +893
Ag2Cl13 (P-1) -0.016, +942
Li2Cu5 (C2/m) 0.040, +957
Li3Cu7 (C2/m) 0.010, +969
Li4Ag7 (Immm) -0.109, +982
NaAg2 (Fd-3m) -0.009, +991
NaLiAg4 (F-43m) -0.002, +998
NaAg2 (P63/mmc) 0.000, +1000
Li3Ag5 (Cmmm) -0.113, +1013
Li3Ag5 (I-4m2) -0.112, +1013
Li3CuAg4 (I4/mmm) -0.088, +1048
LiCu2 (Fd-3m) -0.002, +1055
Li2Ag3 (C2/c) -0.120, +1081
Li2Ag3 (I4/mmm) -0.106, +1094
Cl2 (Cmce) 0.000, +1105
Li5Ag7 (P-1) -0.123, +1127
Li5Ag7 (C2/m) -0.107, +1143
Li5CuAg6 (Immm) -0.104, +1153
Li4Cu7 (P1) 0.010, +1155
Li3Ag4 (C2/m) -0.125, +1161
Li3Ag4 (R-3) -0.121, +1165
Cl2 (P42/ncm) 0.080, +1185
Li3Cu5 (Immm) 0.023, +1201
Li4Ag5 (C2/m) -0.129, +1205
Li4Ag5 (C2/m) -0.125, +1208
Na3Li2Ag7 (R-3m) -0.017, +1233
Li5Ag6 (C2/m) -0.130, +1234
Li2Cu3 (P-1) 0.008, +1259
Na2Ag3 (Immm) 0.077, +1277
Li5Cu7 (C2/m) 0.031, +1331
Li3Cu4 (R3) 0.013, +1348
LiAg (I41/amd) -0.139, +1361
LiAg (Pm-3m) -0.136, +1364
LiAg (I41/amd) -0.117, +1383
Na6Ag7 (R-3m) 0.015, +1400
Li6CuAg5 (Immm) -0.097, +1410
NaLi4Ag5 (P4/mmm) -0.088, +1412
Li5CuAg4 (P4/mmm) -0.092, +1417
Li4Cu5 (I4/mmm) 0.038, +1418
Li6Cu7 (R-3m) -0.007, +1424
Li5Cu6 (P-1) 0.015, +1425
Li4CuAg3 (P4/mmm) -0.081, +1430
NaLi2Ag3 (P4/mmm) -0.056, +1444
Na2LiAg3 (P63/mmc) -0.037, +1464
Li6Ag5 (I4/mmm) -0.125, +1512
NaAg (P63/mmc) 0.036, +1536
Li5Ag4 (C2/m) -0.126, +1541
Li6Ag5 (Immm) -0.094, +1543
Li5Ag4 (I4/mmm) -0.114, +1553
LiCu (P63/mmc) 0.013, +1555
LiCu (I41/amd) 0.013, +1556
NaAg (I41/amd) 0.066, +1566
Li4Ag3 (C2/m) -0.124, +1591
Li4Ag3 (Immm) -0.121, +1594
Li7Ag5 (P-1) -0.121, +1629
NaLi6Ag5 (C2/m) -0.084, +1666
Li7Ag5 (C2/m) -0.074, +1676
Li3Ag2 (C2/m) -0.120, +1680
NaLi6Cu6 (Immm) 0.025, +1680
Li3Ag2 (Cmcm) -0.119, +1681
Li3Ag2 (P4/mmm) -0.106, +1694
NaLi5Ag4 (P4/mmm) -0.091, +1709
Na6Ag5 (P-1) 0.073, +1710
Li8Ag5 (I-43m) -0.117, +1730
Li5Cu4 (I4/mmm) 0.044, +1748
Li5Ag3 (P4/mmm) -0.105, +1770
Li4Cu3 (I4/mmm) 0.045, +1796
Li3Cu2 (Fdd2) 0.043, +1878
Na3Ag2 (Immm) 0.081, +1881
Li2Ag (Cmcm) -0.109, +1892
Li2Ag (Pnma) -0.100, +1901
Li8Cu5 (I-43m) 0.027, +1906
Na8Ag5 (I-43m) 0.079, +1925
NaLi3Ag2 (P4/mmm) -0.062, +1939
NaLi12Ag6 (R-3) -0.075, +1978
Li9Ag4 (Fmm2) -0.090, +1987
Li6Cu2Ag (C2/m) -0.014, +2005
Li7Ag3 (C2/m) -0.089, +2012
Li2Cu (Fmmm) 0.005, +2034
Na2Ag (I4/mcm) 0.034, +2034
Li5Ag2 (C2/m) -0.095, +2048
Li5Ag2 (R-3m) -0.073, +2070
Li8Ag3 (C2/m) -0.092, +2091
Li3Ag (Pmmn) -0.089, +2162
Li3Ag (I4/mmm) -0.086, +2165
Li3Ag (Fm-3m) -0.084, +2166
Li3Ag (P63/mmc) -0.081, +2169
Li8Cu2Ag (C2/m) -0.005, +2193
NaLi2Ag (P4/nmm) -0.044, +2206
Li15CuAg4 (P4/mmm) -0.046, +2209
Na5Ag2 (C2/c) 0.073, +2216
Li12CuAg3 (P4/mmm) -0.039, +2217
Li9CuAg2 (P-1) -0.034, +2223
Li6CuAg (P4/mmm) -0.018, +2243
Li7Ag2 (P-31m) -0.048, +2286
Li15Ag4 (I-43d) -0.071, +2298
Li3Cu (P21/m) 0.033, +2304
Na3Ag (P63/mmc) 0.070, +2320
Na3Ag (Fm-3m) 0.074, +2325
Na3Ag (I4/mmm) 0.075, +2325
Li4Ag (I4/m) -0.068, +2332
NaLi15Ag4 (P4/mmm) -0.046, +2354
Li13Ag3 (Amm2) -0.051, +2388
Li4Cu (R-3m) 0.008, +2425
Na4Ag (Ibam) 0.036, +2436
Li5Ag (C2/m) -0.052, +2449
Li13Cu3 (Amm2) 0.038, +2492
Li6Ag (R-3m) -0.040, +2532
Li5Cu (Fmmm) 0.022, +2536
Na5Ag (Pmma) 0.051, +2552
Li13Ag2 (P-1) -0.036, +2564
Li7Ag (R-3m) -0.032, +2593
Na6Ag (Cmcm) 0.038, +2610
Li6Cu (P-1) 0.030, +2614
Li8Ag (I4/mmm) -0.032, +2635
Li14CuAg (Amm2) 0.009, +2640
Na13Ag2 (P-1) 0.041, +2641
Li13Cu2 (P-1) 0.031, +2643
Li7Cu (C2/m) 0.025, +2662
Na7Ag (R-3m) 0.056, +2681
Li8Cu (I4/mmm) 0.028, +2705
Li15Ag (P-6m2) -0.013, +2800
NaLi14Ag (P4/mmm) 0.003, +2816
Li15Cu (P-6m2) 0.024, +2842
Na15Ag (P-6m2) 0.036, +2849
Na (Im-3m) 0.000, +3000
Na (I-43d) 0.000, +3000
Na (P63/mmc) 0.000, +3000
Li (P63/mmc) 0.000, +3001
Li (R-3m) 0.000, +3001
Li (Fm-3m) 0.001, +3001
Li (Im-3m) 0.002, +3003
Na15Li (P-6m2) 0.009, +3010
NaLi3 (P4/nmm) 0.014, +3014
Na8Li (I4/mmm) 0.014, +3015
Na5Li2 (I4/mmm) 0.014, +3015
Na2Li5 (I4/mmm) 0.015, +3016
Na13Li2 (P-1) 0.016, +3017
Na2Li (P4/nmm) 0.017, +3017
Na13Li (C2/m) 0.017, +3017
NaLi11 (P6/mmm) 0.018, +3019
Na7Li (Fm-3m) 0.019, +3019
Na6Li (R-3m) 0.019, +3019
NaLi8 (I4/mmm) 0.019, +3020
NaLi7 (I4/mmm) 0.021, +3021
Na5Li (Cmmm) 0.021, +3022
Na13Li3 (Amm2) 0.023, +3023
NaLi (P4/nmm) 0.024, +3024
Na3Li13 (Amm2) 0.026, +3026
Na3Li4 (I4/mmm) 0.029, +3029
Na7Li2 (P-31m) 0.029, +3030
NaLi5 (P-62m) 0.029, +3030
Na3Li (Pm-3m) 0.031, +3031
NaLi2 (I4/mmm) 0.033, +3034
Na5Li3 (P4/mmm) 0.034, +3034
Na2Li7 (P-31m) 0.036, +3036
NaLi3 (P63/mmc) 0.036, +3037
Na4Li (Cmmm) 0.037, +3037
Na4Li5 (I4/mmm) 0.038, +3038
NaLi3 (I4/mmm) 0.039, +3040
Na3Li5 (Amm2) 0.041, +3042
Na5Li4 (C2/m) 0.042, +3042
Na2Li3 (R-3m) 0.043, +3043
Na3Li8 (Immm) 0.045, +3045

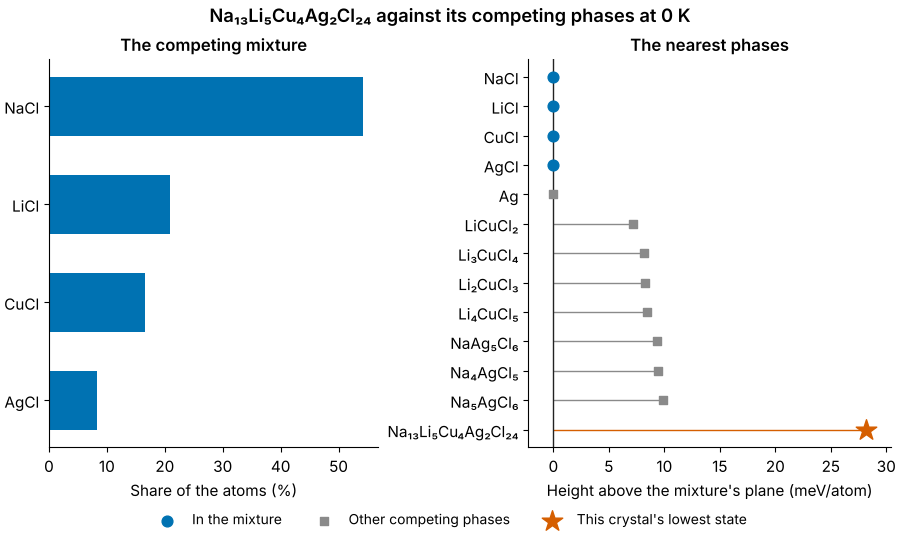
At 0 K the lowest state of Na13Li5Cu4Ag2Cl24 lies 28.2 meV/atom above the lowest mixture of the competing phases that were tried, which by shares of the atoms is 54% NaCl, 21% LiCl, 17% CuCl and 8.3% AgCl. On the right, the lowest form of each nearby phase is set against a plane through the mixture's energies. With fewer phases than elements that plane isn't unique, so the other phases' heights depend on its choice.

## The polymorphs against temperature

A polymorph is one ordered structure, or one framework with all its orderings, and states of nearly the same structure count as one. Its free energy is its static energy, with the free energy of its own orderings if it has any, plus harmonic vibrations, which for a framework are interpolated between those of up to three orderings. The symmetry copies of a framework's lowest ordering don't count as entropy in it, though some may remain where its symmetry wasn't found. Polymorphs don't mix: at each temperature the crystal takes the one of lowest free energy. The harmonic estimate flatters floppy frameworks, above all when hot, and knows nothing of melting. Orderings are worked out for only a few frameworks at most, so any other polymorph has no entropy of mixing, and its free energy is an upper bound.

The polymorphs in order of free energy at 300 K, with the space group (at a tolerance of its own, so it can differ from the other tables') and the volume in Å³/atom of the lowest state, and the energy in meV per atom above the products: static, and then the free energy at 100, 300, 600 and 900 K:
F3, P1, 20.34: +29.2; +26.6, +20.0, +6.2, -9.7 (orderings of one framework, which takes in F2)
F1, P1, 20.49: +28.2; +26.9, +21.7, +12.2, +1.9 (orderings of one framework)
S2805, P1, 20.51: +38.0; +36.5, +33.8, +29.7, +25.6
S4220, P1, 20.47: +42.0; +40.1, +37.3, +32.8, +28.3
S3963, P1, 20.88: +40.9; +39.9, +37.8, +34.7, +31.6
S3979, P1, 20.28: +40.9; +39.8, +38.1, +35.3, +32.6
S4164, P1, 20.59: +41.6; +40.4, +38.2, +34.9, +31.5
S4213, P1, 20.63: +41.9; +41.4, +40.1, +38.3, +36.5

Would Na13Li5Cu4Ag2Cl24 split into other compounds? At each temperature in K, its lowest polymorph, that polymorph's free energy in meV per atom above the products', so that it splits where this is positive, and the reaction:
0 (static): S1, +28.2; Na13Li5Cu4Ag2Cl24 → 2 AgCl + 5 LiCl + 13 NaCl + 4 CuCl
100: F3, +26.6; Na13Li5Cu4Ag2Cl24 → 2 AgCl + 5 LiCl + 13 NaCl + 4 CuCl
200: F3, +23.4; Na13Li5Cu4Ag2Cl24 → 2 AgCl + 5 LiCl + 13 NaCl + 4 CuCl
300: F3, +20.0; Na13Li5Cu4Ag2Cl24 → 2 AgCl + 5 LiCl + 13 NaCl + 4 CuCl
450: F3, +13.7; Na13Li5Cu4Ag2Cl24 → 2 AgCl + 5 LiCl + 13 NaCl + 4 CuCl
600: F3, +6.2; Na13Li5Cu4Ag2Cl24 → 2 AgCl + 5 LiCl + 13 NaCl + 4 CuCl
750: F3, -1.7; Na13Li5Cu4Ag2Cl24 → 2 AgCl + 5 LiCl + 13 NaCl + 4 CuCl
900: F3, -9.7; Na13Li5Cu4Ag2Cl24 → 2 AgCl + 5 LiCl + 13 NaCl + 4 CuCl

In this potential, at 100, 200, 300, 450 and 600 K Na13Li5Cu4Ag2Cl24 is unstable, and would split into AgCl, CuCl, LiCl and NaCl; at 750 K it is within 5 meV/atom of AgCl, CuCl, LiCl and NaCl, which is taken as too close to call; at 900 K it would not split into AgCl, CuCl, LiCl and NaCl. The products are the lowest mixture of the competing phases at each temperature, as ordered harmonic solids or ideal gases at 1 bar. There are no liquids, so a temperature at which a gas appears is rough. They form no solid solutions, which flatters a hot crystal. Nothing here says how fast it would split.

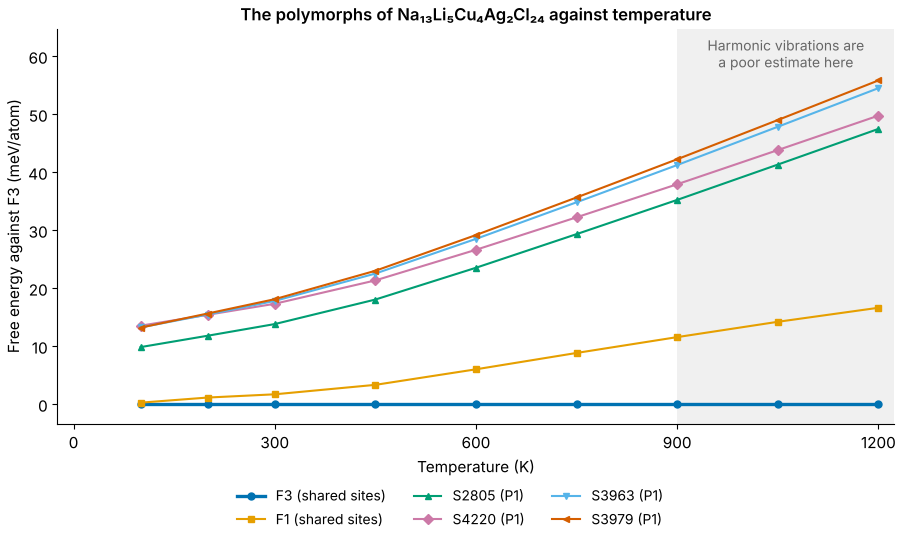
The free energies of the 6 polymorphs that come nearest to the lowest at some temperature up to 900 K, each with harmonic vibrations and any orderings of its own. The lowest is F3 from 100 to 900 K. The next is F1 at 300 K, 1.7 meV/atom higher, and F1 at 900 K, 11.6 meV/atom higher.

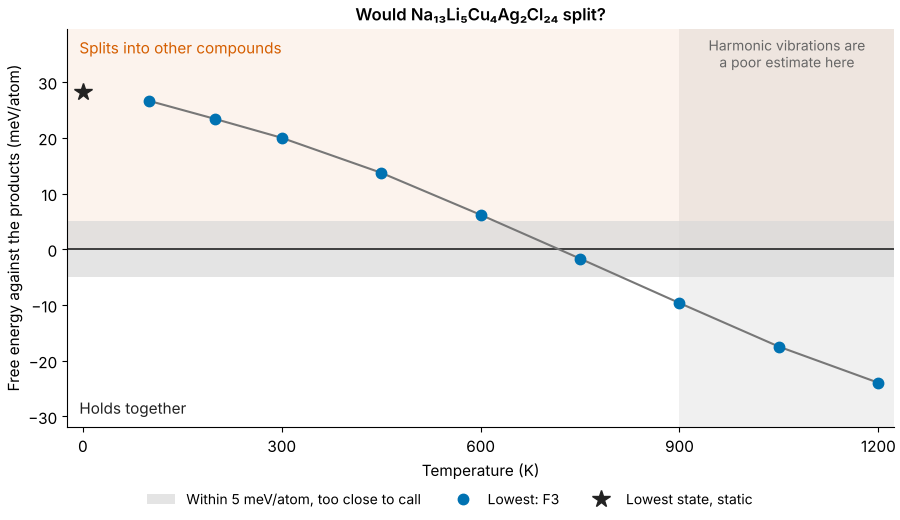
The free energy of the lowest polymorph against the lowest products at each temperature, in the learned potential with harmonic vibrations on both sides. It lies at +20.0 meV/atom at 300 K and -9.7 at 900 K. The products are AgCl, CuCl, LiCl and NaCl at 300 K, and the same at 900 K. By 1200 K they are AgCl, CuCl, Na2LiCl3 and NaCl. They form no solid solutions, and nothing is allowed to melt.
